# The electronic structure of Si3Sn2Se9O, state by state (part 3 of 3)

The nominal charges in Si3Sn2Se9O are Si +4, Sn +4, Se -2 and O -2. A search with a learned interatomic potential found its low states, of which a few were chosen to stand for the rest. The states were relaxed in DFT (VASP 6.6.1, r²SCAN+rVV10, PAW, a cutoff of 600 eV, no spin-orbit coupling and no U), keeping their symmetry. They were picked by the potential's energies, as the lowest states of the close polymorphs and of some unlike ones, with samples of the orderings, so some low states are left out. The relaxations used a coarser k-mesh than the final energies and bands. A structure is given by its space group, its conventional cell in Å and degrees, and one atom of each site, with its Wyckoff position and fractional coordinates. Wave vectors and meshes refer to the primitive cell that was calculated, which isn't always the one printed. An atom's neighbours are those within 1.2 times the distance of its nearest, with each distance scaled by the two atoms' covalent radii, and any within the sum of those radii.

F3-1, one ordering of polymorph F3, has 30 atoms in the cell that was calculated.
Its relaxation, from the learned potential's structure, with the volume in Å³/atom, the pressure in GPa, the largest force in eV/Å and the energy in meV/atom above the last step's:
26.009 +1.23 0.242 +2.24
26.532 +0.83 0.243 +1.16
26.734 +0.01 0.019 0.00
Relaxed:
P1; a 4.755, b 12.333, c 15.081, α 112.9, β 99.1, γ 90.4
Si 0.430 0.703 0.399
Si 0.027 0.794 0.593
Si 0.592 0.356 0.765
Si 0.436 0.252 0.458
Si 0.064 0.305 0.612
Si 0.132 0.896 0.807
Sn 0.207 0.475 0.967
Sn 0.839 0.132 0.259
Sn 0.728 0.997 0.015
Sn 0.824 0.601 0.191
Se 0.023 0.941 0.146
Se 0.957 0.066 0.901
Se 0.611 0.075 0.380
Se 0.512 0.669 0.070
Se 0.167 0.782 0.302
Se 0.809 0.196 0.668
Se 0.725 0.867 0.499
Se 0.449 0.290 0.873
Se 0.318 0.955 0.700
Se 0.017 0.408 0.088
Se 0.863 0.531 0.843
Se 0.603 0.532 0.306
Se 0.526 0.182 0.128
Se 0.234 0.633 0.499
Se 0.197 0.313 0.345
Se 0.845 0.734 0.699
Se 0.757 0.412 0.552
Se 0.399 0.815 0.901
O 0.223 0.223 0.522
O 0.319 0.387 0.699
Si has 4 Se/O at 1.63–2.31 Å; Sn has 4 Se at 2.55–2.58 Å.
By those neighbours, the Si polyhedra share corners and edges with one another and form chains; the Sn polyhedra share corners and edges with one another and form isolated groups and chains. All the bonds between cations and anions together form sheets.

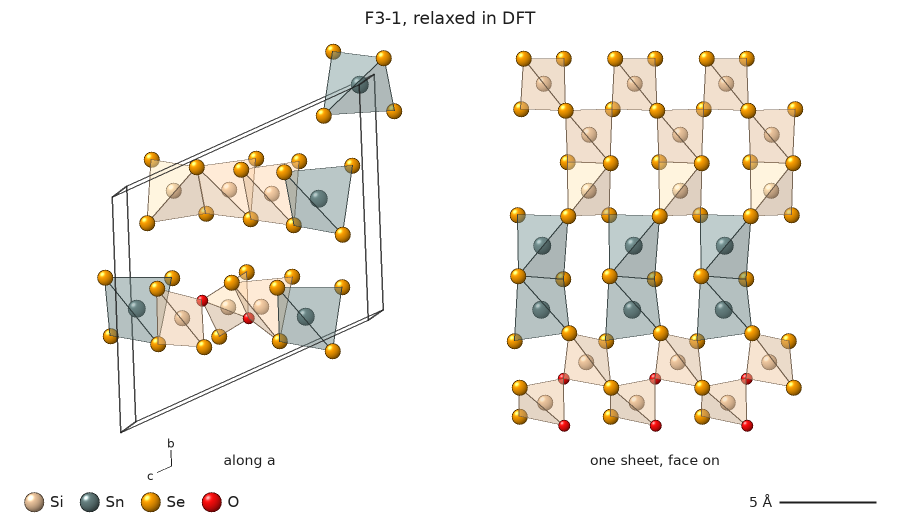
F3-1, relaxed in DFT, seen along a (left) and as one sheet, face on (right), with its conventional cell outlined. Polyhedra are drawn round Si and Sn.

Volume 26.73 Å³/atom. Energy +10.2 meV/atom above DFT's lowest, where the learned potential had +4.8 above its own lowest of these.
On the final k-mesh, 5×2×2, the largest force is 0.025 eV/Å.
The gap is 1.40 eV, and the smallest direct one 1.58 eV.
The valence top lies at V_2, and is, by the weights at the k-mesh's own edge, 95% Se p. Its inverse masses along x, y and z are 0.28, 0.14 and 0.63 per electron mass.
The conduction bottom lies at Γ, and is, by the weights at the k-mesh's own edge, 49% Se p, 24% Sn s, 16% Se s and 4% Si s. Its inverse masses along x, y and z are 2.51, 3.08 and 2.79 per electron mass.
The relaxation and the bands in r²SCAN+rVV10 took 1604 s on 16 CPU cores (AMD EPYC).
In our DFT code, on that code's own k-mesh, r²SCAN without rVV10 gives a gap of 1.43 eV and the hybrid with 16.1% exact exchange 2.36 eV. That share is 1/ε∞, with ε∞ = 6.21 from r²SCAN's linear response for F2-1, since this one's own ε∞ wasn't calculated. Adding the shift gives 2.33 eV.
The bands nearest the valence top, in eV from it:
Γ: -0.80 -0.66 -0.65 -0.62 -0.54 -0.45 -0.31 -0.17 1.41 1.89 2.13 2.29 2.58 2.79 2.93 3.06
X: -0.90 -0.77 -0.68 -0.53 -0.51 -0.45 -0.33 -0.23 1.82 1.93 2.03 2.13 2.71 2.73 2.86 3.04
Y: -0.87 -0.77 -0.65 -0.56 -0.41 -0.36 -0.18 -0.03 1.66 1.87 2.11 2.31 2.95 3.26 3.39 3.57
Z: -0.86 -0.77 -0.69 -0.67 -0.53 -0.38 -0.36 -0.20 1.63 1.90 2.12 2.26 2.56 2.87 3.05 3.13
R_2: -0.92 -0.79 -0.66 -0.53 -0.46 -0.42 -0.15 -0.05 1.87 1.99 2.02 2.23 3.09 3.19 3.29 3.53
T_2: -0.85 -0.75 -0.68 -0.53 -0.46 -0.32 -0.21 -0.01 1.61 1.92 2.13 2.30 2.96 3.22 3.42 3.51
U_2: -0.90 -0.76 -0.71 -0.54 -0.52 -0.47 -0.35 -0.20 1.84 1.94 2.05 2.13 2.65 2.80 2.88 3.00
V_2: -0.98 -0.77 -0.69 -0.58 -0.46 -0.42 -0.25 0.01 1.89 2.01 2.04 2.19 3.21 3.24 3.39 3.51
0.5 of the way from Γ to X: -0.78 -0.74 -0.69 -0.58 -0.55 -0.45 -0.32 -0.20 1.59 1.91 2.12 2.20 2.62 2.77 2.90 3.08
0.5 of the way from Y to Γ: -0.83 -0.79 -0.69 -0.62 -0.44 -0.39 -0.30 -0.11 1.89 1.92 2.07 2.20 2.89 3.07 3.21 3.35
0.5 of the way from Γ to Z: -0.80 -0.73 -0.64 -0.61 -0.54 -0.41 -0.36 -0.19 1.53 1.89 2.12 2.27 2.61 2.80 2.92 3.09
0.5 of the way from R_2 to Γ: -0.84 -0.73 -0.68 -0.63 -0.42 -0.39 -0.31 -0.10 1.90 1.94 2.08 2.16 2.89 2.95 3.24 3.34
0.5 of the way from Γ to T_2: -0.87 -0.72 -0.68 -0.63 -0.48 -0.40 -0.30 -0.10 1.90 1.92 2.06 2.21 2.93 3.01 3.18 3.40
0.5 of the way from U_2 to Γ: -0.80 -0.72 -0.70 -0.58 -0.54 -0.46 -0.33 -0.18 1.60 1.93 2.12 2.21 2.61 2.78 2.93 3.04
0.5 of the way from Γ to V_2: -0.85 -0.76 -0.61 -0.58 -0.50 -0.40 -0.28 -0.10 1.86 1.92 2.04 2.19 2.83 3.17 3.20 3.39
The density of states per eV and atom, smeared by 0.1 eV, against the energy in eV from the valence top. An orbital's share counts only what lies in the atoms' spheres. Energies with no states are left out. Columns: total, O p, Si p, Se p, Sn s, Sn p.
-8.0: 0.12 0.00 0.00 0.02 0.01 0.00
-7.8: 0.11 0.00 0.00 0.02 0.00 0.00
-7.6: 0.21 0.00 0.00 0.03 0.04 0.00
-7.4: 0.33 0.00 0.01 0.05 0.06 0.00
-7.2: 0.29 0.01 0.01 0.05 0.06 0.00
-7.0: 0.30 0.01 0.01 0.05 0.05 0.00
-6.8: 0.29 0.01 0.01 0.05 0.05 0.00
-6.6: 0.27 0.01 0.00 0.05 0.03 0.00
-6.4: 0.30 0.01 0.00 0.05 0.03 0.00
-6.2: 0.29 0.04 0.01 0.04 0.02 0.00
-6.0: 0.38 0.10 0.03 0.05 0.01 0.00
-5.8: 0.26 0.07 0.02 0.03 0.00 0.00
-5.6: 0.24 0.06 0.02 0.03 0.00 0.00
-5.4: 0.20 0.05 0.02 0.03 0.00 0.00
-5.2: 0.08 0.02 0.01 0.01 0.00 0.00
-5.0: 0.36 0.07 0.03 0.08 0.00 0.01
-4.8: 0.54 0.07 0.05 0.14 0.00 0.01
-4.6: 0.38 0.06 0.04 0.09 0.00 0.01
-4.4: 0.37 0.04 0.03 0.10 0.00 0.01
-4.2: 0.49 0.03 0.04 0.15 0.00 0.02
-4.0: 0.50 0.02 0.03 0.15 0.00 0.03
-3.8: 0.55 0.02 0.03 0.18 0.00 0.04
-3.6: 0.56 0.02 0.02 0.18 0.00 0.05
-3.4: 0.69 0.04 0.03 0.23 0.00 0.05
-3.2: 0.65 0.04 0.03 0.23 0.00 0.04
-3.0: 0.69 0.03 0.03 0.26 0.00 0.04
-2.8: 0.80 0.03 0.04 0.31 0.00 0.05
-2.6: 0.84 0.03 0.04 0.33 0.00 0.05
-2.4: 0.80 0.02 0.03 0.33 0.00 0.05
-2.2: 0.71 0.02 0.02 0.30 0.00 0.04
-2.0: 0.60 0.01 0.01 0.27 0.00 0.03
-1.8: 0.58 0.01 0.01 0.26 0.00 0.02
-1.6: 0.61 0.01 0.01 0.28 0.00 0.01
-1.4: 0.73 0.01 0.01 0.34 0.00 0.01
-1.2: 0.73 0.01 0.01 0.36 0.00 0.01
-1.0: 0.77 0.01 0.00 0.39 0.00 0.01
-0.8: 0.70 0.01 0.00 0.36 0.00 0.01
-0.6: 0.71 0.00 0.00 0.37 0.00 0.00
-0.4: 0.64 0.00 0.00 0.35 0.00 0.00
-0.2: 0.40 0.00 0.00 0.22 0.00 0.00
0.0: 0.17 0.00 0.00 0.09 0.00 0.00
0.2: 0.01 0.00 0.00 0.01 0.00 0.00
1.4: 0.02 0.00 0.00 0.00 0.00 0.00
1.6: 0.06 0.00 0.00 0.02 0.01 0.00
1.8: 0.34 0.00 0.00 0.12 0.05 0.00
2.0: 0.48 0.00 0.00 0.17 0.07 0.00
2.2: 0.37 0.00 0.00 0.14 0.05 0.00
2.4: 0.06 0.00 0.00 0.02 0.01 0.00
2.6: 0.07 0.00 0.00 0.01 0.00 0.01
2.8: 0.25 0.00 0.01 0.04 0.00 0.02
3.0: 0.35 0.00 0.01 0.06 0.00 0.03
3.2: 0.41 0.00 0.01 0.08 0.00 0.03
3.4: 0.52 0.00 0.02 0.10 0.00 0.04
3.6: 0.55 0.00 0.02 0.10 0.00 0.04
3.8: 0.45 0.00 0.02 0.08 0.00 0.04
4.0: 0.51 0.00 0.03 0.09 0.00 0.05
4.2: 0.65 0.00 0.04 0.11 0.00 0.08
4.4: 0.73 0.00 0.04 0.12 0.00 0.09
4.6: 0.78 0.01 0.05 0.13 0.00 0.09
4.8: 0.73 0.01 0.05 0.13 0.00 0.08
5.0: 0.65 0.01 0.05 0.11 0.00 0.07
5.2: 0.69 0.01 0.06 0.12 0.00 0.07
5.4: 0.60 0.01 0.06 0.10 0.00 0.06
5.6: 0.57 0.00 0.06 0.10 0.00 0.05
5.8: 0.58 0.01 0.07 0.10 0.00 0.05
6.0: 0.46 0.00 0.05 0.08 0.00 0.03

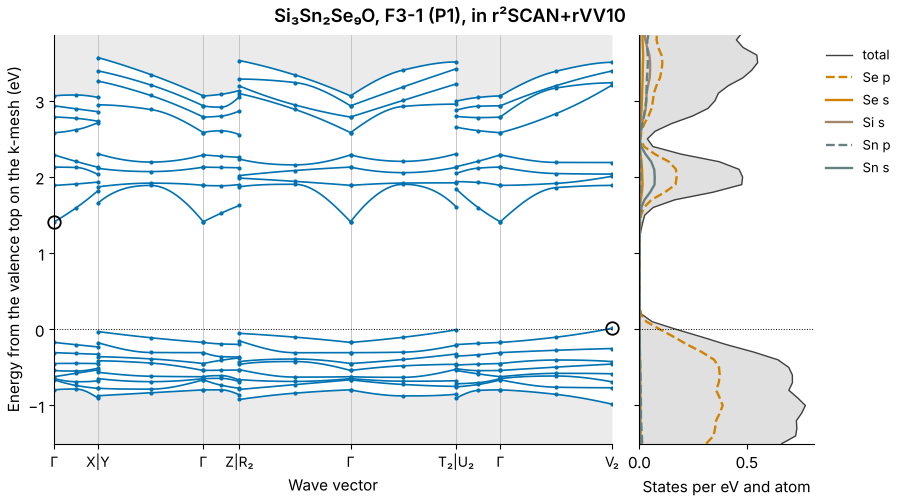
Bands and density of states of F3-1, in its cell of 30 atoms. The gap is 1.40 eV and indirect. The valence top lies at V₂ with most weight on Se p, and the conduction bottom at Γ with most on Se p. Dots are calculated levels and lines join them in order of energy; only 16 bands round the valence top were kept, and any others lie in the grey areas. Rings mark the band edges.

F3-196, an ordering of polymorph F3, has 60 atoms in the cell that was calculated.
The relaxation didn't finish. Its last structure:
P1; a 9.495, b 12.537, c 15.092, α 113.2, β 98.3, γ 92.1
Si 0.424 0.129 0.253
Si 0.289 0.352 0.758
Si 0.379 0.006 0.034
Si 0.225 0.251 0.447
Si 0.032 0.297 0.599
Si 0.699 0.706 0.397
Si 0.521 0.808 0.608
Si 0.798 0.350 0.756
Si 0.856 0.014 0.029
Si 0.711 0.240 0.450
Si 0.530 0.300 0.606
Si 0.568 0.909 0.826
Sn 0.096 0.469 0.964
Sn 0.229 0.697 0.394
Sn 0.006 0.791 0.595
Sn 0.419 0.584 0.177
Sn 0.073 0.913 0.833
Sn 0.605 0.468 0.955
Sn 0.918 0.132 0.257
Sn 0.900 0.599 0.187
Se 0.994 0.949 0.131
Se 0.471 0.069 0.927
Se 0.310 0.078 0.359
Se 0.262 0.656 0.064
Se 0.075 0.780 0.289
Se 0.397 0.194 0.663
Se 0.385 0.883 0.514
Se 0.213 0.287 0.866
Se 0.171 0.972 0.710
Se 0.993 0.408 0.087
Se 0.432 0.523 0.835
Se 0.315 0.507 0.288
Se 0.288 0.170 0.134
Se 0.123 0.613 0.501
Se 0.103 0.312 0.338
Se 0.427 0.747 0.714
Se 0.388 0.408 0.547
Se 0.235 0.839 0.942
Se 0.509 0.962 0.154
Se 0.965 0.091 0.940
Se 0.803 0.069 0.374
Se 0.752 0.664 0.064
Se 0.569 0.774 0.295
Se 0.902 0.192 0.657
Se 0.845 0.872 0.491
Se 0.723 0.285 0.863
Se 0.667 0.968 0.720
Se 0.518 0.397 0.076
Se 0.935 0.524 0.838
Se 0.789 0.538 0.308
Se 0.762 0.176 0.126
Se 0.608 0.643 0.505
Se 0.585 0.293 0.335
Se 0.909 0.731 0.719
Se 0.877 0.400 0.540
Se 0.711 0.847 0.928
O 0.115 0.219 0.510
O 0.157 0.380 0.689
O 0.606 0.214 0.517
O 0.662 0.380 0.692
Si has 4 Se/O at 1.63–2.32 Å; Sn has 4 Se at 2.52–2.58 Å.
By those neighbours, the Si polyhedra share corners and edges with one another and form chains; the Sn polyhedra share corners and edges with one another and form isolated groups and chains. All the bonds between cations and anions together form sheets.
Volume 27.10 Å³/atom. Energy +18.8 meV/atom above DFT's lowest, where the learned potential had +12.8 above its own lowest of these.
On the final k-mesh, 3×2×2, the largest force is 0.054 eV/Å.
The gap is 1.45 eV, and the smallest direct one 1.49 eV.
The valence top lies at k = (0.000, 0.500, 0.500) in the calculated cell's axes, and is, by the weights at the k-mesh's own edge, 94% Se p. Its inverse masses along x, y and z are 0.04, 0.21 and 0.61 per electron mass.
The conduction bottom lies at k = (0.000, 0.000, 0.000) in the calculated cell's axes, and is, by the weights at the k-mesh's own edge, 50% Se p, 26% Sn s and 13% Se s. Its inverse masses along x, y and z are 2.14, 3.04 and 2.44 per electron mass.
The relaxation and the bands in r²SCAN+rVV10 took 27886 s on 16 CPU cores (AMD EPYC).
In our DFT code, on that code's own k-mesh, r²SCAN without rVV10 gives a gap of 1.49 eV and the hybrid with 16.1% exact exchange 2.43 eV. That share is 1/ε∞, with ε∞ = 6.21 from r²SCAN's linear response for F2-1, since this one's own ε∞ wasn't calculated. Adding the shift gives 2.39 eV.

F3-48, an ordering of polymorph F3, has 60 atoms in the cell that was calculated.
The relaxation didn't finish. Its last structure:
P1; a 9.424, b 12.429, c 15.211, α 113.3, β 98.3, γ 91.9
Si 0.219 0.689 0.393
Si 0.295 0.354 0.760
Si 0.362 0.011 0.027
Si 0.215 0.242 0.453
Si 0.031 0.302 0.608
Si 0.073 0.911 0.822
Si 0.921 0.132 0.261
Si 0.709 0.708 0.394
Si 0.511 0.793 0.592
Si 0.792 0.353 0.759
Si 0.720 0.254 0.452
Si 0.531 0.301 0.604
Sn 0.099 0.470 0.963
Sn 0.417 0.131 0.257
Sn 0.015 0.794 0.593
Sn 0.409 0.596 0.183
Sn 0.603 0.474 0.962
Sn 0.875 0.004 0.032
Sn 0.911 0.595 0.186
Sn 0.564 0.901 0.820
Se 0.009 0.960 0.171
Se 0.474 0.086 0.937
Se 0.308 0.069 0.378
Se 0.255 0.664 0.066
Se 0.093 0.770 0.298
Se 0.400 0.193 0.662
Se 0.359 0.859 0.497
Se 0.220 0.288 0.867
Se 0.177 0.972 0.721
Se 0.003 0.402 0.084
Se 0.434 0.529 0.840
Se 0.308 0.522 0.299
Se 0.263 0.172 0.124
Se 0.118 0.611 0.484
Se 0.089 0.294 0.339
Se 0.412 0.721 0.689
Se 0.378 0.405 0.546
Se 0.214 0.845 0.924
Se 0.498 0.947 0.131
Se 0.974 0.075 0.913
Se 0.807 0.081 0.365
Se 0.763 0.667 0.070
Se 0.575 0.782 0.297
Se 0.898 0.193 0.663
Se 0.857 0.875 0.488
Se 0.717 0.288 0.867
Se 0.657 0.959 0.693
Se 0.507 0.406 0.082
Se 0.932 0.527 0.841
Se 0.789 0.535 0.302
Se 0.783 0.186 0.151
Se 0.621 0.638 0.497
Se 0.596 0.317 0.345
Se 0.924 0.745 0.724
Se 0.886 0.412 0.551
Se 0.716 0.814 0.922
O 0.108 0.216 0.520
O 0.160 0.384 0.695
O 0.614 0.221 0.516
O 0.659 0.383 0.693
Si has 4 Se/O at 1.63–2.32 Å; Sn has 4 Se at 2.54–2.59 Å.
By those neighbours, the Si polyhedra share corners with one another and form isolated groups and chains; the Sn polyhedra share corners with one another and form isolated groups and chains. All the bonds between cations and anions together form sheets.
Volume 26.86 Å³/atom. Energy +15.1 meV/atom above DFT's lowest, where the learned potential had +9.9 above its own lowest of these.
On the final k-mesh, 3×2×2, the largest force is 0.062 eV/Å.
The gap is 1.39 eV, and the smallest direct one 1.42 eV.
The valence top lies at k = (0.000, 0.500, 0.500) in the calculated cell's axes, and is, by the weights at the k-mesh's own edge, 94% Se p. Its inverse masses along x, y and z are 0.13, 0.17 and 0.66 per electron mass.
The conduction bottom lies at k = (0.000, 0.000, 0.000) in the calculated cell's axes, and is, by the weights at the k-mesh's own edge, 50% Se p, 25% Sn s, 15% Se s and 3% Si s. Its inverse masses along x, y and z are 2.39, 2.88 and 3.04 per electron mass.
The relaxation and the bands in r²SCAN+rVV10 took 17551 s on 16 CPU cores (AMD EPYC).
In our DFT code, on that code's own k-mesh, r²SCAN without rVV10 gives a gap of 1.43 eV and the hybrid with 16.1% exact exchange 2.35 eV. That share is 1/ε∞, with ε∞ = 6.21 from r²SCAN's linear response for F2-1, since this one's own ε∞ wasn't calculated. Adding the shift gives 2.32 eV.

F3-8, an ordering of polymorph F3, has 60 atoms in the cell that was calculated.
Relaxed:
P1; a 9.496, b 12.359, c 15.119, α 113.3, β 99.0, γ 90.6
Si 0.222 0.706 0.394
Si 0.021 0.797 0.591
Si 0.299 0.355 0.765
Si 0.401 0.601 0.185
Si 0.217 0.250 0.460
Si 0.031 0.303 0.614
Si 0.070 0.897 0.806
Si 0.508 0.790 0.597
Si 0.794 0.360 0.770
Si 0.720 0.252 0.458
Si 0.534 0.307 0.613
Si 0.566 0.897 0.810
Sn 0.112 0.471 0.966
Sn 0.418 0.133 0.260
Sn 0.365 0.002 0.017
Sn 0.597 0.483 0.973
Sn 0.919 0.133 0.259
Sn 0.703 0.691 0.393
Sn 0.867 0.997 0.014
Sn 0.921 0.593 0.186
Se 0.014 0.943 0.146
Se 0.483 0.070 0.904
Se 0.306 0.074 0.380
Se 0.263 0.665 0.079
Se 0.080 0.783 0.301
Se 0.408 0.196 0.668
Se 0.375 0.867 0.499
Se 0.232 0.286 0.871
Se 0.164 0.959 0.701
Se 0.015 0.400 0.083
Se 0.428 0.534 0.846
Se 0.309 0.539 0.292
Se 0.264 0.186 0.131
Se 0.124 0.636 0.493
Se 0.101 0.313 0.349
Se 0.412 0.739 0.706
Se 0.378 0.411 0.555
Se 0.201 0.819 0.903
Se 0.512 0.944 0.146
Se 0.979 0.066 0.899
Se 0.804 0.074 0.378
Se 0.766 0.670 0.072
Se 0.550 0.768 0.277
Se 0.902 0.198 0.673
Se 0.868 0.876 0.505
Se 0.715 0.296 0.877
Se 0.660 0.949 0.702
Se 0.489 0.427 0.097
Se 0.938 0.531 0.847
Se 0.813 0.508 0.290
Se 0.766 0.182 0.127
Se 0.600 0.621 0.509
Se 0.600 0.314 0.347
Se 0.933 0.733 0.695
Se 0.882 0.411 0.554
Se 0.700 0.815 0.902
O 0.110 0.220 0.524
O 0.161 0.385 0.700
O 0.613 0.224 0.524
O 0.661 0.390 0.702
Si has 4 Se/O at 1.63–2.32 Å; Sn has 4 Se at 2.53–2.59 Å.
By those neighbours, the Si polyhedra share corners and edges with one another and form isolated groups and chains; the Sn polyhedra share corners and edges with one another and form isolated groups. All the bonds between cations and anions together form sheets.
Volume 26.75 Å³/atom. Energy +12.7 meV/atom above DFT's lowest, where the learned potential had +7.2 above its own lowest of these.
On the final k-mesh, 3×2×2, the largest force is 0.033 eV/Å.
The gap is 1.46 eV, and the smallest direct one 1.49 eV.
The valence top lies at k = (0.000, 0.500, 0.500) in the calculated cell's axes, and is, by the weights at the k-mesh's own edge, 94% Se p. Its inverse masses along x, y and z are 0.24, 0.17 and 0.68 per electron mass.
The conduction bottom lies at k = (0.000, 0.000, 0.000) in the calculated cell's axes, and is, by the weights at the k-mesh's own edge, 51% Se p, 23% Sn s, 16% Se s and 4% Si s. Its inverse masses along x, y and z are 2.28, 3.00 and 2.47 per electron mass.
The relaxation and the bands in r²SCAN+rVV10 took 8143 s on 16 CPU cores (Intel(R) Xeon(R) Processor).
In our DFT code, on that code's own k-mesh, r²SCAN without rVV10 gives a gap of 1.50 eV and the hybrid with 16.1% exact exchange 2.43 eV. That share is 1/ε∞, with ε∞ = 6.21 from r²SCAN's linear response for F2-1, since this one's own ε∞ wasn't calculated. Adding the shift gives 2.40 eV.

S402, an ordered state, has 30 atoms in the cell that was calculated.
Relaxed:
P21; a 5.001, b 12.019, c 13.796, α 90.0, β 98.7, γ 90.0
Si 2a 0.393 0.015 0.802
Si 2a 0.916 0.481 0.775
Si 2a 0.299 0.478 0.623
Sn 2a 0.291 0.007 0.568
Sn 2a 0.493 0.010 0.035
Se 2a 0.116 0.129 0.696
Se 2a 0.799 0.398 0.097
Se 2a 0.516 0.125 0.447
Se 2a 0.152 0.368 0.888
Se 2a 0.609 0.356 0.700
Se 2a 0.271 0.129 0.156
Se 2a 0.061 0.365 0.510
Se 2a 0.664 0.132 0.907
Se 2a 0.411 0.398 0.299
O 2a 0.892 0.033 0.302
Si has 4 Se/O at 1.64–2.30 Å; Sn has 4 Se at 2.53–2.58 Å.
By those neighbours, the Si polyhedra share corners with one another and form isolated groups and chains; no two Sn share an anion. All the bonds between cations and anions together form sheets.
Volume 27.32 Å³/atom. Energy +17.3 meV/atom above DFT's lowest, where the learned potential had +11.8 above its own lowest of these.
On the final k-mesh, 5×2×2, the largest force is 0.041 eV/Å.
The gap is 1.29 eV, and the smallest direct one 1.50 eV.
The valence top lies at Y_2, and is, by the weights at the k-mesh's own edge, 95% Se p. Its inverse masses along x, y and z are 1.25, 0.33 and 1.08 per electron mass.
The conduction bottom lies at Γ, and is, by the weights at the k-mesh's own edge, 53% Se p, 26% Sn s and 14% Se s. Its inverse masses along x, y and z are 2.73, 2.44 and 2.38 per electron mass.
The relaxation and the bands in r²SCAN+rVV10 took 1658 s on 16 CPU cores (AMD EPYC).
In our DFT code, on that code's own k-mesh, r²SCAN without rVV10 gives a gap of 1.32 eV and the hybrid with 16.1% exact exchange 2.25 eV. That share is 1/ε∞, with ε∞ = 6.21 from r²SCAN's linear response for F2-1, since this one's own ε∞ wasn't calculated. Adding the shift gives 2.21 eV.

S405, an ordered state, has 30 atoms in the cell that was calculated.
Relaxed:
P1; a 4.858, b 12.504, c 15.067, α 112.0, β 98.0, γ 93.2
Si 0.572 0.310 0.569
Si 0.935 0.225 0.413
Si 0.258 0.972 0.014
Si 0.530 0.821 0.590
Si 0.898 0.747 0.435
Si 0.837 0.081 0.206
Sn 0.232 0.477 0.004
Sn 0.133 0.878 0.785
Sn 0.293 0.616 0.244
Sn 0.165 0.371 0.762
Se 0.969 0.809 0.911
Se 0.063 0.133 0.102
Se 0.331 0.710 0.660
Se 0.492 0.540 0.891
Se 0.831 0.473 0.681
Se 0.055 0.572 0.370
Se 0.274 0.382 0.482
Se 0.476 0.428 0.143
Se 0.664 0.250 0.288
Se 0.957 0.290 0.874
Se 0.003 0.652 0.105
Se 0.369 0.203 0.641
Se 0.471 0.041 0.917
Se 0.795 0.981 0.706
Se 0.091 0.052 0.334
Se 0.231 0.902 0.511
Se 0.534 0.915 0.122
Se 0.661 0.795 0.317
O 0.708 0.734 0.514
O 0.758 0.222 0.497
Si has 4 Se/O at 1.64–2.31 Å; Sn has 4 Se at 2.54–2.58 Å.
By those neighbours, the Si polyhedra share corners and edges with one another and form chains; the Sn polyhedra share edges with one another and form isolated groups. All the bonds between cations and anions together form sheets.
Volume 27.82 Å³/atom. Energy +17.5 meV/atom above DFT's lowest, where the learned potential had +11.8 above its own lowest of these.
On the final k-mesh, 5×2×2, the largest force is 0.038 eV/Å.
The gap is 1.52 eV, and the smallest direct one 1.71 eV.
The valence top lies at T_2, and is, by the weights at the k-mesh's own edge, 95% Se p. Its inverse masses along x, y and z are 0.87, 0.53 and 0.62 per electron mass.
The conduction bottom lies at Γ, and is, by the weights at the k-mesh's own edge, 54% Se p, 25% Sn s and 12% Se s. Its inverse masses along x, y and z are 2.29, 2.10 and 2.56 per electron mass.
The relaxation and the bands in r²SCAN+rVV10 took 1341 s on 16 CPU cores (AMD EPYC).
In our DFT code, on that code's own k-mesh, r²SCAN without rVV10 gives a gap of 1.56 eV and the hybrid with 16.1% exact exchange 2.50 eV. That share is 1/ε∞, with ε∞ = 6.21 from r²SCAN's linear response for F2-1, since this one's own ε∞ wasn't calculated. Adding the shift gives 2.46 eV.

S527, an ordered state, has 30 atoms in the cell that was calculated.
Relaxed:
P1; a 8.040, b 9.417, c 11.792, α 96.9, β 105.0, γ 109.6
Si 0.621 0.962 0.514
Si 0.460 0.182 0.317
Si 0.303 0.406 0.134
Si 0.601 0.483 0.018
Si 0.424 0.630 0.834
Si 0.800 0.762 0.724
Sn 0.053 0.093 0.431
Sn 0.867 0.321 0.207
Sn 0.012 0.558 0.936
Sn 0.241 0.861 0.647
Se 0.794 0.003 0.711
Se 0.057 0.366 0.427
Se 0.016 0.215 0.063
Se 0.731 0.873 0.373
Se 0.633 0.208 0.513
Se 0.843 0.587 0.192
Se 0.684 0.341 0.891
Se 0.550 0.100 0.161
Se 0.473 0.429 0.330
Se 0.517 0.560 0.676
Se 0.281 0.642 0.138
Se 0.438 0.876 0.863
Se 0.334 0.770 0.468
Se 0.133 0.441 0.782
Se 0.977 0.819 0.922
Se 0.252 0.134 0.650
Se 0.169 0.993 0.267
Se 0.910 0.658 0.590
O 0.559 0.623 0.963
O 0.412 0.373 0.041
Si has 4 Se/O at 1.63–2.31 Å; Sn has 4 Se at 2.54–2.61 Å.
By those neighbours, the Si polyhedra share corners with one another and form chains; the Sn polyhedra share corners with one another and form isolated groups. All the bonds between cations and anions together form sheets.
Volume 26.36 Å³/atom. Energy +20.6 meV/atom above DFT's lowest, where the learned potential had +15.2 above its own lowest of these.
On the final k-mesh, 3×3×2, the largest force is 0.044 eV/Å.
The gap is 0.91 eV, and direct.
The valence top lies at Γ, and is, by the weights at the k-mesh's own edge, 96% Se p. Its inverse masses along x, y and z are 0.44, 0.88 and 0.63 per electron mass.
The conduction bottom lies at Γ, and is, by the weights at the k-mesh's own edge, 49% Se p, 25% Sn s, 16% Se s and 4% Si s. Its inverse masses along x, y and z are 3.88, 3.09 and 3.54 per electron mass.
The relaxation and the bands in r²SCAN+rVV10 took 1544 s on 16 CPU cores (AMD EPYC).
In our DFT code, on that code's own k-mesh, r²SCAN without rVV10 gives a gap of 0.95 eV and the hybrid with 16.1% exact exchange 1.87 eV. That share is 1/ε∞, with ε∞ = 6.21 from r²SCAN's linear response for F2-1, since this one's own ε∞ wasn't calculated. Adding the shift gives 1.83 eV.

S929, an ordered state, has 30 atoms in the cell that was calculated.
Relaxed:
C2; a 17.906, b 9.626, c 12.676, α 90.0, β 133.3, γ 90.0
Si 4c 0.208 0.777 0.831
Si 4c 0.912 0.320 0.595
Si 4c 0.878 0.558 0.096
Sn 4c 0.696 0.560 0.301
Sn 2a 0.000 0.779 0.000
Sn 2b 0.000 0.025 0.500
Se 4c 0.041 0.916 0.205
Se 4c 0.234 0.204 0.503
Se 4c 0.157 0.872 0.626
Se 4c 0.743 0.418 0.005
Se 4c 0.859 0.436 0.397
Se 4c 0.963 0.463 0.780
Se 4c 0.950 0.181 0.297
Se 4c 0.660 0.144 0.102
Se 4c 0.641 0.686 0.080
O 4c 0.127 0.668 0.808
Si has 4 Se/O at 1.65–2.30 Å; Sn has 4 Se at 2.53–2.57 Å.
By those neighbours, the Si polyhedra share corners with one another and form chains; the Sn polyhedra share corners with one another and form isolated groups. All the bonds between cations and anions together form a three-dimensional network.
Volume 26.52 Å³/atom. Energy +24.0 meV/atom above DFT's lowest, where the learned potential had +23.7 above its own lowest of these.
On the final k-mesh, 3×3×3, the largest force is 0.028 eV/Å.
The gap is 1.88 eV, and the smallest direct one 1.90 eV.
The valence top lies at Γ, and is, by the weights at the k-mesh's own edge, 94% Se p. Its inverse masses along x, y and z are 0.04, 0.57 and 1.39 per electron mass.
The conduction bottom lies at Y_2, and is, by the weights at the k-mesh's own edge, 60% Se p, 21% Sn s and 14% Se s. Its inverse masses along x, y and z are 0.65, 0.93 and 0.87 per electron mass.
The relaxation and the bands in r²SCAN+rVV10 took 2816 s on 16 CPU cores (AMD EPYC).
In our DFT code, on that code's own k-mesh, r²SCAN without rVV10 gives a gap of 1.90 eV and the hybrid with 16.1% exact exchange 2.83 eV. That share is 1/ε∞, with ε∞ = 6.21 from r²SCAN's linear response for F2-1, since this one's own ε∞ wasn't calculated. Adding the shift gives 2.81 eV.
